# The search for the structures of Dy3Au4F13

The nominal charges in Dy3Au4F13 are Dy +3, Au +1 and F -1. A search relaxed 37602 starts, in cells of up to 60 atoms, and found 4575 distinct states, numbered from the lowest. These energies come from a learned interatomic potential, not from DFT, and are for static structures at zero pressure. They are in meV per atom above the lowest state. A structure is given by its space group, its conventional cell in Å and degrees, and one atom of each site, with its Wyckoff position and fractional coordinates. Wave vectors and meshes refer to the primitive cell that was calculated, which isn't always the one printed. An atom's neighbours are those within 1.2 times the distance of its nearest, with each distance scaled by the two atoms' covalent radii, and any within the sum of those radii.

## The course of the search

Of the states, 1 lies within 5 meV/atom of the lowest, 3 within 10, 24 within 25, 489 within 50 and 2987 within 100. After the first search, 3 more lineages each began from starts of their own, and then all were merged. Before the merger the first search ended at +45.5 meV/atom, and the others at +43.1, 0.0 and +39.4. No start reached the lowest state directly: it came from changing or reordering another, so a lower state may well exist. Within 50 meV/atom of it, starts reached 489 states, 273 of them only once and 47 twice. By the Chao1 estimate about 774 more in that range were missed.

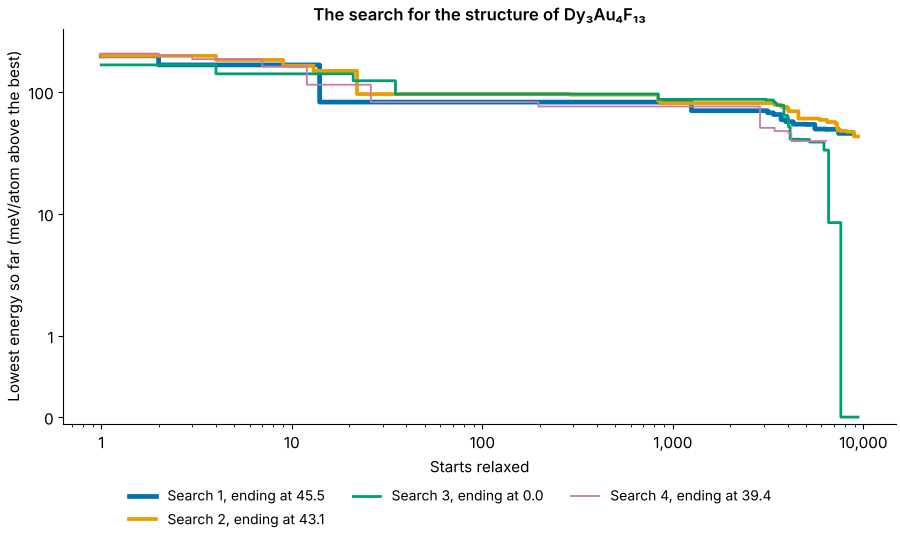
The lowest energy against the number of starts in 4 independent searches, which ended at 45.5, 43.1, 0.0 and 39.4 meV/atom above the lowest state. They were then merged, and 3,960 more starts, not shown, found nothing lower. The energy axis is linear up to 1 meV/atom and logarithmic above.

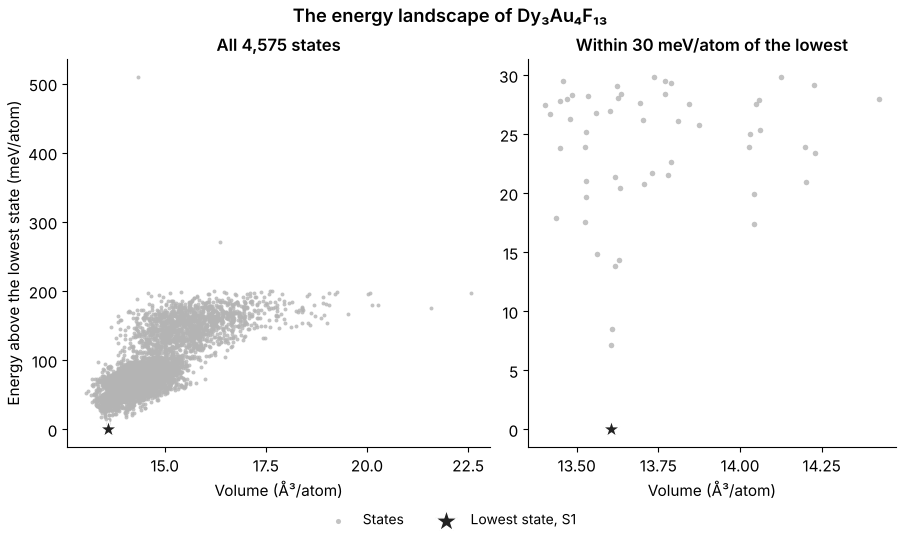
The energy and volume of the 4,575 states that the search relaxed fully, of which 54 lie within 30 meV/atom of the lowest. The lowest, S1, has space group Pm and 13.61 Å³/atom. Only the lower starts were followed to the end, so high states are under-counted.

## The low-lying structures

S1, with 40 atoms in the cell that was calculated:
Pm; a 4.315, b 6.690, c 18.976, α 90.0, β 96.5, γ 90.0
Dy 1a 0.163 0.000 0.212
Dy 1b 0.450 0.500 0.782
Dy 1a 0.453 0.000 0.039
Dy 1b 0.911 0.500 0.955
Dy 1a 0.014 0.000 0.864
Dy 1b 0.646 0.500 0.130
Au 1a 0.408 0.000 0.680
Au 1b 0.222 0.500 0.314
Au 1b 0.859 0.500 0.608
Au 1a 0.291 0.000 0.476
Au 2c 0.799 0.250 0.497
Au 1a 0.748 0.000 0.386
Au 1b 0.312 0.500 0.518
F 2c 0.811 0.315 0.854
F 2c 0.453 0.185 0.140
F 2c 0.980 0.698 0.193
F 2c 0.285 0.802 0.801
F 2c 0.105 0.813 0.967
F 2c 0.635 0.313 0.027
F 1b 0.132 0.500 0.073
F 1a 0.556 0.000 0.920
F 1a 0.033 0.000 0.617
F 1a 0.783 0.000 0.746
F 2c 0.233 0.210 0.317
F 1b 0.924 0.500 0.730
F 2c 0.415 0.290 0.677
F 1b 0.909 0.500 0.376
F 1b 0.371 0.500 0.904
F 1a 0.963 0.000 0.089
F 1b 0.532 0.500 0.248
F 1a 0.689 0.000 0.264
Dy has 9 F at 2.19–2.46 Å; Au has 1 to 4 F at 1.90–3.31 Å (uncounted ones from 2.75).
Volume 13.61 Å³/atom. Energy 0.0 meV/atom.
By those neighbours, the Dy polyhedra share corners, edges and faces with one another and form sheets; the Au polyhedra share corners with one another and form isolated groups and chains. All the bonds between cations and anions together form a three-dimensional network.

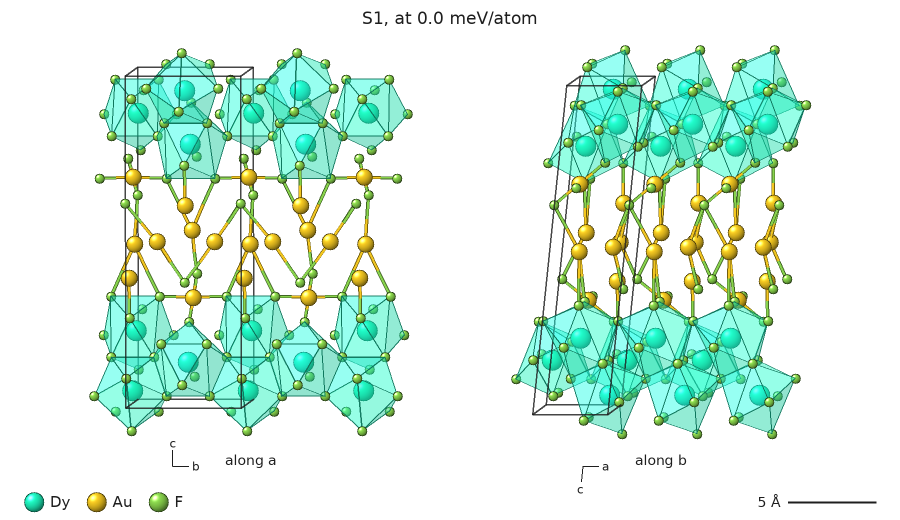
S1, at 0.0 meV/atom, seen along a (left) and along b (right), with its conventional cell outlined. Polyhedra are drawn round Dy.

S2, with 40 atoms in the cell that was calculated:
P21/m; a 4.290, b 6.703, c 19.027, α 90.0, β 95.8, γ 90.0
Dy 2e 0.134 0.750 0.784
Dy 2e 0.571 0.750 0.957
Dy 2e 0.297 0.750 0.132
Au 2e 0.902 0.750 0.316
Au 2e 0.447 0.250 0.389
Au 2e 0.009 0.750 0.521
Au 2d 0.500 0.500 0.500
F 4f 0.510 0.435 0.144
F 4f 0.732 0.434 0.972
F 4f 0.968 0.052 0.803
F 2e 0.777 0.750 0.077
F 2e 0.530 0.750 0.250
F 2e 0.274 0.750 0.379
F 4f 0.106 0.540 0.680
F 2e 0.390 0.250 0.268
F 2e 0.962 0.250 0.094
Dy has 9 F at 2.19–2.43 Å; Au has 1 to 4 F at 1.90–3.33 Å (uncounted ones from 2.74).
Volume 13.61 Å³/atom. Energy +7.1 meV/atom.
By those neighbours, the Dy polyhedra share corners, edges and faces with one another and form sheets; the Au polyhedra share corners with one another and form isolated groups and sheets. All the bonds between cations and anions together form a three-dimensional network.

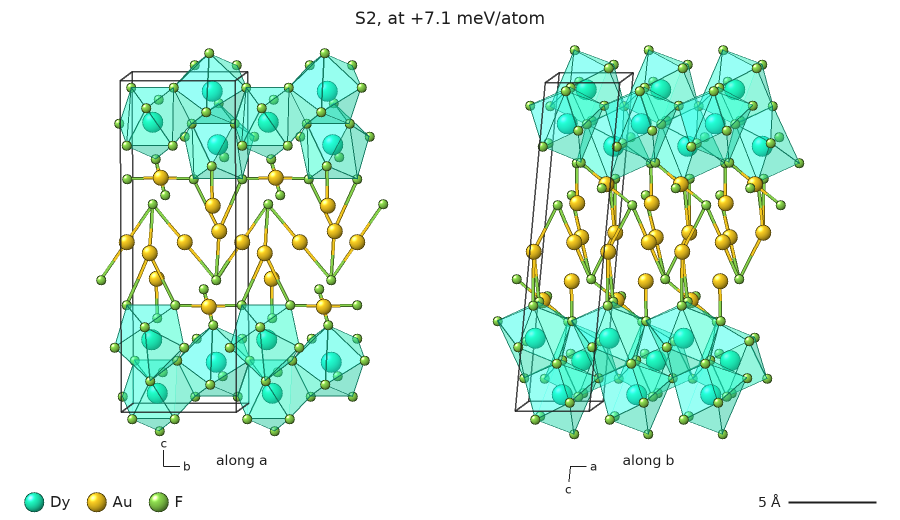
S2, at +7.1 meV/atom, seen along a (left) and along b (right), with its conventional cell outlined. Polyhedra are drawn round Dy.

S3, with 40 atoms in the cell that was calculated:
P1; a 4.282, b 6.704, c 18.990, α 90.0, β 87.0, γ 90.0
Dy 0.169 0.058 0.782
Dy 0.290 0.558 0.213
Dy 0.503 0.058 0.955
Dy 0.976 0.558 0.039
Dy 0.127 0.058 0.129
Dy 0.673 0.558 0.864
Au 0.259 0.057 0.315
Au 0.200 0.558 0.681
Au 0.752 0.558 0.387
Au 0.223 0.058 0.519
Au 0.729 0.808 0.498
Au 0.729 0.308 0.498
Au 0.705 0.058 0.609
Au 0.234 0.558 0.477
F 0.960 0.739 0.142
F 0.479 0.873 0.854
F 0.992 0.361 0.801
F 0.434 0.251 0.192
F 0.174 0.246 0.026
F 0.174 0.870 0.026
F 0.686 0.745 0.967
F 0.686 0.371 0.967
F 0.171 0.558 0.920
F 0.645 0.058 0.073
F 0.992 0.756 0.801
F 0.434 0.864 0.191
F 0.933 0.057 0.248
F 0.591 0.057 0.378
F 0.210 0.848 0.677
F 0.210 0.269 0.677
F 0.776 0.558 0.265
F 0.479 0.243 0.854
F 0.251 0.768 0.318
F 0.869 0.558 0.618
F 0.463 0.558 0.090
F 0.001 0.058 0.904
F 0.529 0.558 0.746
F 0.960 0.376 0.142
F 0.251 0.347 0.318
F 0.679 0.058 0.730
Dy has 9 F at 2.18–2.44 Å; Au has 1 to 4 F at 1.90–3.33 Å (uncounted ones from 2.74).
Volume 13.61 Å³/atom. Energy +8.5 meV/atom.
By those neighbours, the Dy polyhedra share corners, edges and faces with one another and form sheets; the Au polyhedra share corners with one another and form isolated groups and sheets. All the bonds between cations and anions together form a three-dimensional network.

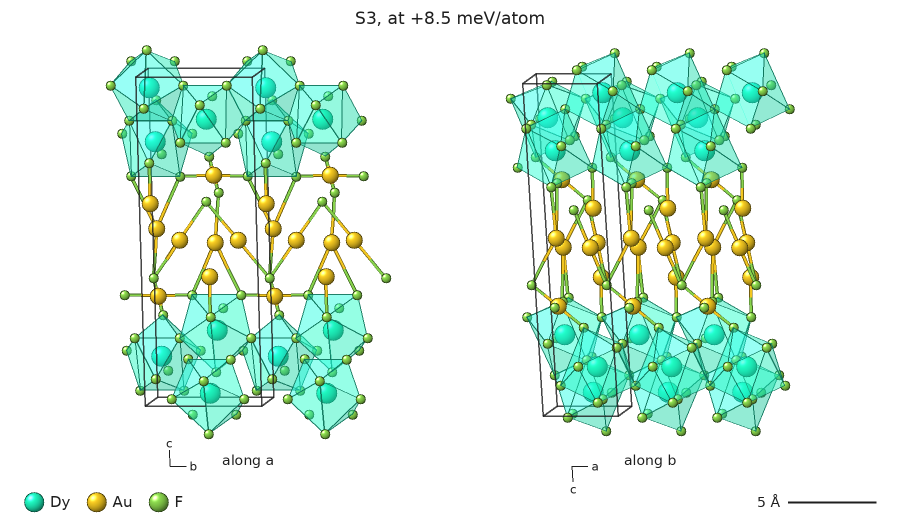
S3, at +8.5 meV/atom, seen along a (left) and along b (right), with its conventional cell outlined. Polyhedra are drawn round Dy.

S4, with 40 atoms in the cell that was calculated:
Pm; a 4.273, b 6.710, c 19.015, α 90.0, β 92.2, γ 90.0
Dy 1b 0.906 0.500 0.782
Dy 1a 0.807 0.000 0.215
Dy 1b 0.291 0.500 0.955
Dy 1a 0.140 0.000 0.041
Dy 1b 0.955 0.500 0.129
Dy 1a 0.454 0.000 0.866
Au 1b 0.827 0.500 0.316
Au 1a 0.899 0.000 0.682
Au 1a 0.333 0.000 0.388
Au 1b 0.854 0.500 0.520
Au 2c 0.348 0.750 0.499
Au 1b 0.372 0.500 0.609
Au 1a 0.847 0.000 0.478
F 2c 0.135 0.817 0.143
F 2c 0.736 0.802 0.801
F 2c 0.656 0.305 0.193
F 2c 0.971 0.315 0.025
F 2c 0.453 0.815 0.970
F 1a 0.958 0.000 0.921
F 1b 0.459 0.500 0.074
F 2c 0.242 0.685 0.854
F 1b 0.154 0.500 0.248
F 1b 0.493 0.500 0.379
F 1b 0.397 0.500 0.731
F 2c 0.907 0.289 0.678
F 1a 0.316 0.000 0.267
F 2c 0.837 0.789 0.319
F 1a 0.544 0.000 0.619
F 1a 0.644 0.000 0.091
F 1b 0.775 0.500 0.904
F 1a 0.253 0.000 0.748
Dy has 9 F at 2.18–2.43 Å; Au has 1 to 4 F at 1.90–3.33 Å (uncounted ones from 2.74).
Volume 13.62 Å³/atom. Energy +13.9 meV/atom.
By those neighbours, the Dy polyhedra share corners, edges and faces with one another and form sheets; the Au polyhedra share corners with one another and form isolated groups and chains. All the bonds between cations and anions together form a three-dimensional network.

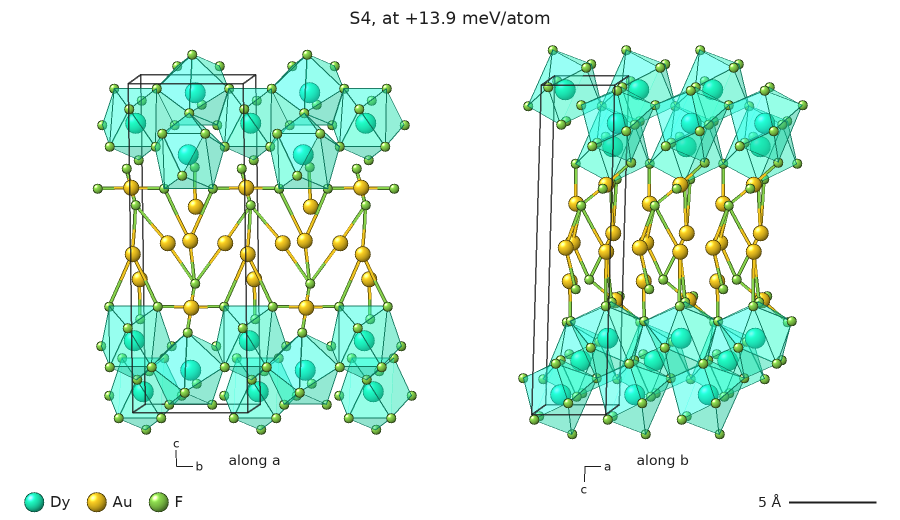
S4, at +13.9 meV/atom, seen along a (left) and along b (right), with its conventional cell outlined. Polyhedra are drawn round Dy.

S5, with 40 atoms in the cell that was calculated:
Pm; a 4.300, b 6.702, c 19.002, α 90.0, β 95.3, γ 90.0
Dy 1a 0.818 0.000 0.782
Dy 1b 0.543 0.500 0.209
Dy 1a 0.516 0.000 0.955
Dy 1b 0.049 0.500 0.038
Dy 1a 0.949 0.000 0.130
Dy 1b 0.329 0.500 0.863
Au 1a 0.715 0.000 0.315
Au 1b 0.768 0.500 0.680
Au 1b 0.162 0.500 0.387
Au 1a 0.715 0.000 0.519
Au 2c 0.205 0.249 0.497
Au 1a 0.248 0.000 0.608
Au 1b 0.695 0.500 0.477
F 2c 0.126 0.680 0.141
F 2c 0.522 0.185 0.854
F 2c 0.000 0.698 0.801
F 1b 0.122 0.500 0.266
F 2c 0.856 0.812 0.027
F 2c 0.332 0.313 0.966
F 1b 0.838 0.500 0.920
F 1a 0.394 0.000 0.070
F 1a 0.066 0.000 0.255
F 1a 0.395 0.000 0.377
F 2c 0.758 0.210 0.677
F 2c 0.633 0.191 0.186
F 2c 0.690 0.289 0.316
F 1b 0.087 0.500 0.617
F 1b 0.578 0.500 0.087
F 1a 0.008 0.000 0.904
F 1b 0.452 0.500 0.746
F 1a 0.298 0.000 0.730
Dy has 8 or 9 F at 2.16–2.54 Å (uncounted ones from 2.62); Au has 1 to 4 F at 1.90–3.36 Å (uncounted ones from 2.75).
Volume 13.63 Å³/atom. Energy +14.4 meV/atom.
By those neighbours, the Dy polyhedra share corners, edges and faces with one another and form sheets; the Au polyhedra share corners and edges with one another and form isolated groups and sheets. All the bonds between cations and anions together form a three-dimensional network.

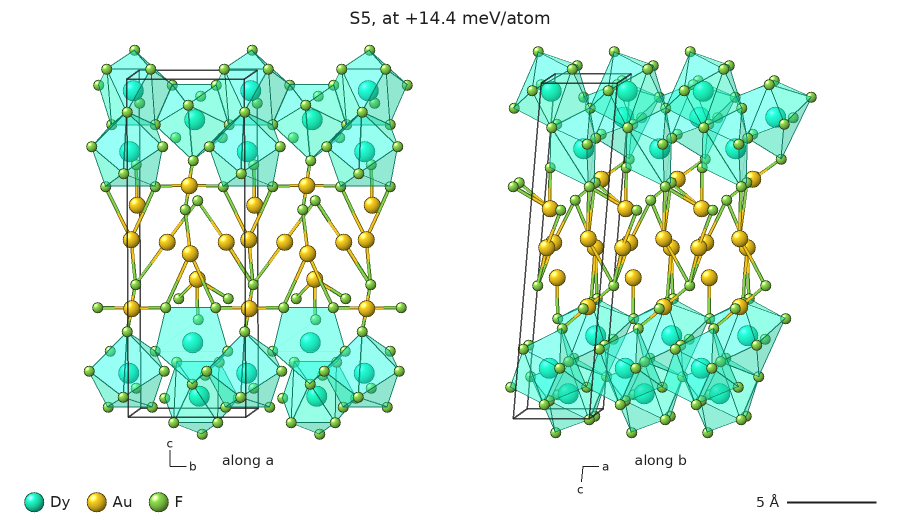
S5, at +14.4 meV/atom, seen along a (left) and along b (right), with its conventional cell outlined. Polyhedra are drawn round Dy.

S6, with 40 atoms in the cell that was calculated:
P1; a 4.323, b 6.737, c 18.665, α 90.0, β 86.4, γ 90.0
Dy 0.888 0.062 0.213
Dy 0.508 0.563 0.778
Dy 0.555 0.062 0.038
Dy 0.078 0.562 0.954
Dy 0.963 0.063 0.860
Dy 0.385 0.562 0.131
Au 0.541 0.062 0.678
Au 0.853 0.562 0.315
Au 0.135 0.562 0.608
Au 0.674 0.061 0.505
Au 0.186 0.803 0.493
Au 0.186 0.320 0.493
Au 0.373 0.062 0.389
Au 0.678 0.561 0.519
F 0.158 0.747 0.854
F 0.580 0.878 0.141
F 0.067 0.364 0.195
F 0.668 0.262 0.801
F 0.888 0.250 0.967
F 0.888 0.875 0.967
F 0.369 0.750 0.028
F 0.369 0.375 0.028
F 0.883 0.562 0.075
F 0.424 0.062 0.921
F 0.067 0.760 0.195
F 0.668 0.863 0.801
F 0.920 0.062 0.605
F 0.158 0.063 0.748
F 0.841 0.850 0.320
F 0.840 0.273 0.320
F 0.024 0.563 0.730
F 0.580 0.246 0.141
F 0.523 0.753 0.673
F 0.189 0.561 0.376
F 0.608 0.563 0.906
F 0.060 0.062 0.091
F 0.525 0.562 0.249
F 0.158 0.378 0.854
F 0.523 0.372 0.673
F 0.370 0.062 0.268
Dy has 9 F at 2.19–2.53 Å; Au has 0 to 4 F at 1.90–2.90 Å (uncounted ones from 2.71).
Volume 13.56 Å³/atom. Energy +14.8 meV/atom.
By those neighbours, the Dy polyhedra share corners, edges and faces with one another and form sheets; the Au polyhedra share corners with one another and form isolated groups and chains. All the bonds between cations and anions together form isolated groups and a three-dimensional network.

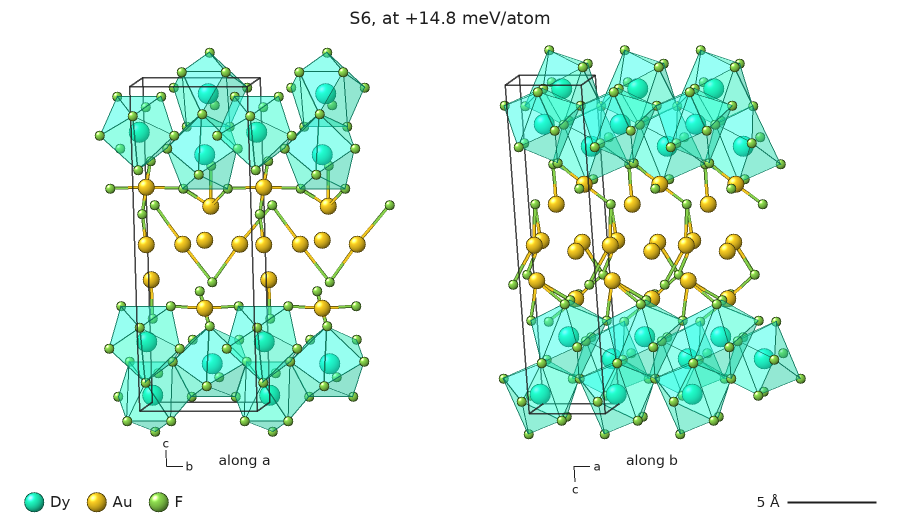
S6, at +14.8 meV/atom, seen along a (left) and along b (right), with its conventional cell outlined. Polyhedra are drawn round Dy.

S7, with 40 atoms in the cell that was calculated:
P1; a 4.287, b 6.734, c 19.465, α 88.4, β 89.5, γ 89.7
Dy 0.069 0.008 0.207
Dy 0.555 0.509 0.783
Dy 0.699 0.021 0.040
Dy 0.202 0.529 0.957
Dy 0.063 0.035 0.872
Dy 0.548 0.515 0.127
Au 0.886 0.930 0.705
Au 0.057 0.501 0.305
Au 0.557 0.481 0.587
Au 0.062 0.986 0.465
Au 0.562 0.740 0.483
Au 0.561 0.228 0.485
Au 0.563 0.998 0.376
Au 0.059 0.486 0.500
F 0.248 0.345 0.861
F 0.744 0.829 0.137
F 0.242 0.312 0.188
F 0.060 0.545 0.748
F 0.016 0.213 0.970
F 0.018 0.840 0.969
F 0.515 0.709 0.027
F 0.513 0.335 0.027
F 0.037 0.519 0.072
F 0.548 0.023 0.923
F 0.242 0.708 0.188
F 0.255 0.726 0.858
F 0.222 0.057 0.753
F 0.554 0.765 0.672
F 0.049 0.789 0.308
F 0.046 0.212 0.308
F 0.717 0.533 0.907
F 0.745 0.199 0.137
F 0.745 0.839 0.797
F 0.401 0.494 0.366
F 0.564 0.354 0.687
F 0.212 0.017 0.088
F 0.716 0.507 0.241
F 0.740 0.217 0.811
F 0.015 0.015 0.616
F 0.568 0.004 0.257
Dy has 8 or 9 F at 2.17–2.52 Å; Au has 1 to 4 F at 1.89–3.49 Å (uncounted ones from 2.57).
Volume 14.04 Å³/atom. Energy +17.4 meV/atom.
By those neighbours, the Dy polyhedra share corners, edges and faces with one another and form sheets; the Au polyhedra share corners with one another and form isolated groups and sheets. All the bonds between cations and anions together form a three-dimensional network.

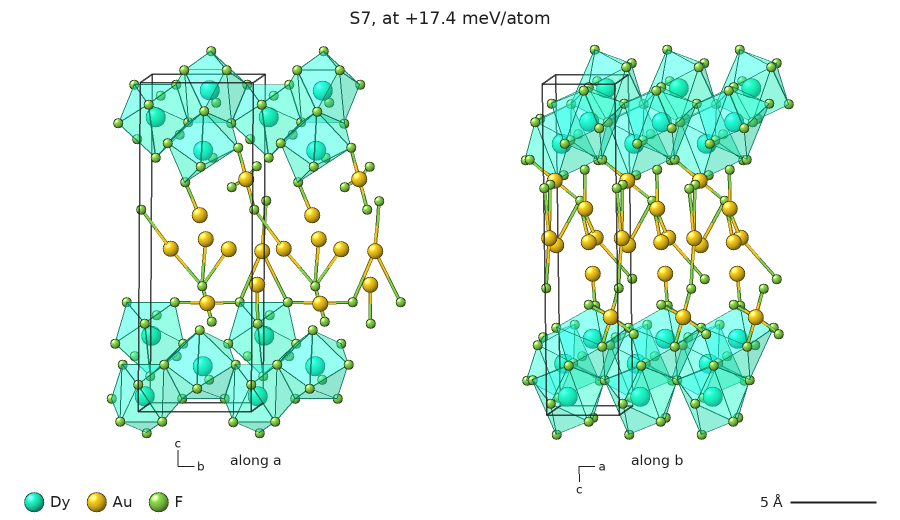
S7, at +17.4 meV/atom, seen along a (left) and along b (right), with its conventional cell outlined. Polyhedra are drawn round Dy.

S8, with 40 atoms in the cell that was calculated:
P21; a 6.694, b 4.306, c 18.833, α 90.0, β 94.8, γ 90.0
Dy 2a 0.800 0.479 0.716
Dy 2a 0.760 0.106 0.542
Dy 2a 0.719 0.458 0.366
Au 2a 0.678 0.978 0.183
Au 2a 0.147 0.466 0.108
Au 2a 0.618 0.960 0.998
Au 2a 0.872 0.464 0.988
F 2a 0.031 0.656 0.356
F 2a 0.494 0.655 0.697
F 2a 0.556 0.419 0.470
F 2a 0.930 0.419 0.470
F 2a 0.268 0.444 0.577
F 2a 0.098 0.654 0.697
F 2a 0.673 0.331 0.122
F 2a 0.688 0.632 0.248
F 2a 0.033 0.461 0.822
F 2a 0.613 0.469 0.822
F 2a 0.184 0.481 0.231
F 2a 0.599 0.155 0.644
F 2a 0.228 0.121 0.407
Dy has 9 F at 2.19–2.46 Å; Au has 1 to 4 F at 1.90–3.44 Å (uncounted ones from 2.71).
Volume 13.52 Å³/atom. Energy +17.5 meV/atom.
By those neighbours, the Dy polyhedra share corners, edges and faces with one another and form sheets; the Au polyhedra share corners with one another and form isolated groups and sheets. All the bonds between cations and anions together form a three-dimensional network.

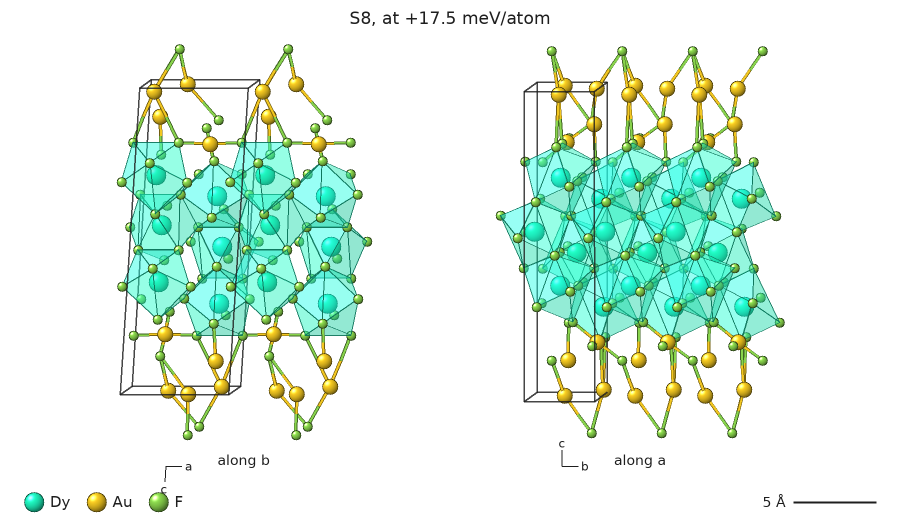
S8, at +17.5 meV/atom, seen along b (left) and along a (right), with its conventional cell outlined. Polyhedra are drawn round Dy.

S9, with 40 atoms in the cell that was calculated:
Pm; a 4.304, b 6.742, c 18.530, α 90.0, β 91.4, γ 90.0
Dy 1b 0.889 0.500 0.779
Dy 1a 0.445 0.000 0.217
Dy 1b 0.538 0.500 0.957
Dy 1a 0.048 0.000 0.040
Dy 1b 0.913 0.500 0.134
Dy 1a 0.391 0.000 0.861
Au 1b 0.454 0.500 0.320
Au 1a 0.933 0.000 0.679
Au 1a 0.924 0.000 0.394
Au 1b 0.673 0.500 0.514
Au 2c 0.168 0.748 0.492
Au 1b 0.222 0.500 0.605
Au 1a 0.666 0.000 0.521
F 2c 0.111 0.816 0.145
F 2c 0.581 0.684 0.856
F 2c 0.074 0.200 0.802
F 2c 0.619 0.302 0.199
F 2c 0.860 0.313 0.031
F 2c 0.356 0.813 0.970
F 1a 0.874 0.000 0.923
F 1b 0.392 0.500 0.079
F 1b 0.099 0.500 0.254
F 1b 0.816 0.500 0.381
F 2c 0.886 0.308 0.674
F 1a 0.953 0.000 0.273
F 2c 0.444 0.789 0.325
F 1a 0.328 0.000 0.612
F 1a 0.572 0.000 0.095
F 1b 0.049 0.500 0.908
F 1a 0.564 0.000 0.749
F 1b 0.388 0.500 0.731
Dy has 9 F at 2.20–2.53 Å; Au has 1 to 4 F at 1.90–3.36 Å (uncounted ones from 2.71).
Volume 13.44 Å³/atom. Energy +17.9 meV/atom.
By those neighbours, the Dy polyhedra share corners, edges and faces with one another and form sheets; the Au polyhedra share corners with one another and form isolated groups and sheets. All the bonds between cations and anions together form a three-dimensional network.

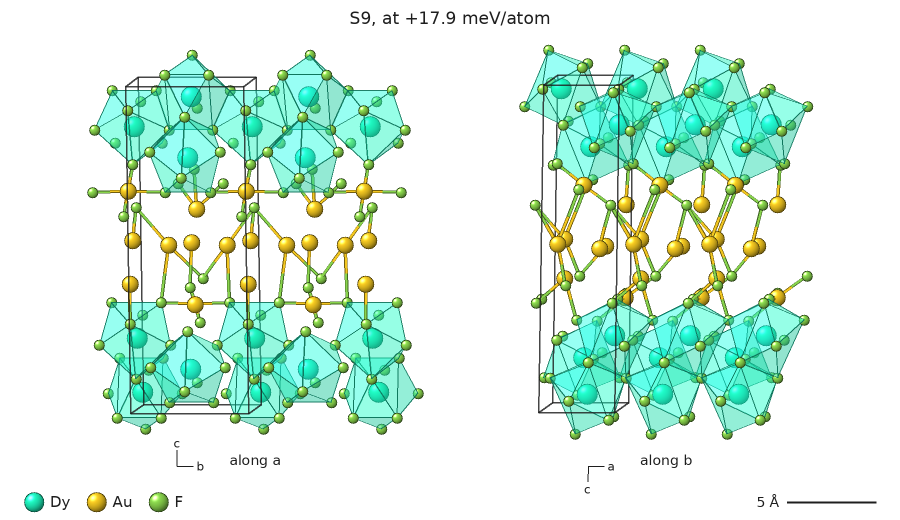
S9, at +17.9 meV/atom, seen along a (left) and along b (right), with its conventional cell outlined. Polyhedra are drawn round Dy.

S10, with 40 atoms in the cell that was calculated:
Pm; a 4.296, b 6.746, c 18.693, α 90.0, β 92.6, γ 90.0
Dy 1b 0.900 0.500 0.780
Dy 1a 0.534 0.000 0.218
Dy 1b 0.300 0.500 0.955
Dy 1a 0.134 0.000 0.041
Dy 1b 0.985 0.500 0.133
Dy 1a 0.452 0.000 0.864
Au 1b 0.559 0.500 0.316
Au 1a 0.891 0.000 0.678
Au 1a 0.154 0.000 0.388
Au 1b 0.682 0.500 0.488
Au 2c 0.192 0.239 0.504
Au 1b 0.388 0.500 0.605
Au 1a 0.691 0.000 0.476
F 2c 0.455 0.183 0.968
F 2c 0.240 0.315 0.851
F 2c 0.729 0.801 0.798
F 2c 0.697 0.700 0.194
F 2c 0.979 0.684 0.024
F 1a 0.958 0.000 0.918
F 2c 0.192 0.816 0.141
F 1b 0.476 0.500 0.074
F 1b 0.182 0.500 0.245
F 1b 0.936 0.500 0.390
F 2c 0.899 0.288 0.673
F 1a 0.045 0.000 0.265
F 1b 0.776 0.500 0.901
F 2c 0.539 0.190 0.322
F 1a 0.530 0.000 0.615
F 1a 0.247 0.000 0.744
F 1a 0.656 0.000 0.090
F 1b 0.387 0.500 0.726
Dy has 9 F at 2.19–2.47 Å; Au has 1 to 4 F at 1.90–3.48 Å (uncounted ones from 2.72); Au–Au contacts of 2.58 Å.
Volume 13.53 Å³/atom. Energy +19.7 meV/atom.
By those neighbours, the Dy polyhedra share corners, edges and faces with one another and form sheets; the Au polyhedra share corners and edges with one another and form isolated groups and sheets. All the bonds between cations and anions together form a three-dimensional network.

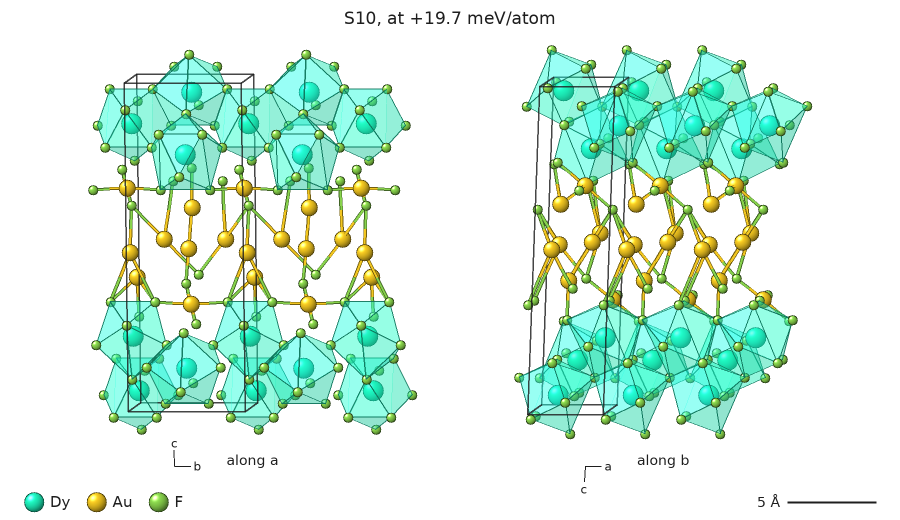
S10, at +19.7 meV/atom, seen along a (left) and along b (right), with its conventional cell outlined. Polyhedra are drawn round Dy.

S11, with 40 atoms in the cell that was calculated:
P1; a 4.277, b 6.753, c 19.517, α 88.7, β 85.4, γ 89.9
Dy 0.962 0.961 0.217
Dy 0.309 0.459 0.790
Dy 0.400 0.972 0.050
Dy 0.924 0.479 0.966
Dy 0.120 0.983 0.881
Dy 0.516 0.466 0.137
Au 0.672 0.881 0.719
Au 0.935 0.455 0.315
Au 0.324 0.441 0.596
Au 0.866 0.945 0.475
Au 0.358 0.187 0.495
Au 0.359 0.701 0.494
Au 0.401 0.955 0.386
Au 0.858 0.446 0.509
F 0.114 0.163 0.979
F 0.316 0.150 0.147
F 0.798 0.660 0.198
F 0.481 0.789 0.809
F 0.986 0.670 0.865
F 0.109 0.790 0.980
F 0.592 0.284 0.037
F 0.589 0.660 0.037
F 0.049 0.469 0.081
F 0.607 0.970 0.932
F 0.798 0.264 0.198
F 0.960 0.298 0.869
F 0.464 0.165 0.819
F 0.841 0.962 0.630
F 0.943 0.167 0.318
F 0.943 0.743 0.318
F 0.824 0.496 0.755
F 0.316 0.781 0.147
F 0.346 0.304 0.694
F 0.567 0.452 0.376
F 0.442 0.482 0.917
F 0.868 0.969 0.098
F 0.303 0.459 0.251
F 0.997 0.010 0.764
F 0.352 0.716 0.685
F 0.444 0.958 0.267
Dy has 7 or 9 F at 2.16–2.44 Å; Au has 1 to 4 F at 1.89–3.37 Å (uncounted ones from 2.57).
Volume 14.04 Å³/atom. Energy +19.9 meV/atom.
By those neighbours, the Dy polyhedra share corners, edges and faces with one another and form sheets; the Au polyhedra share corners with one another and form isolated groups and chains. All the bonds between cations and anions together form a three-dimensional network.

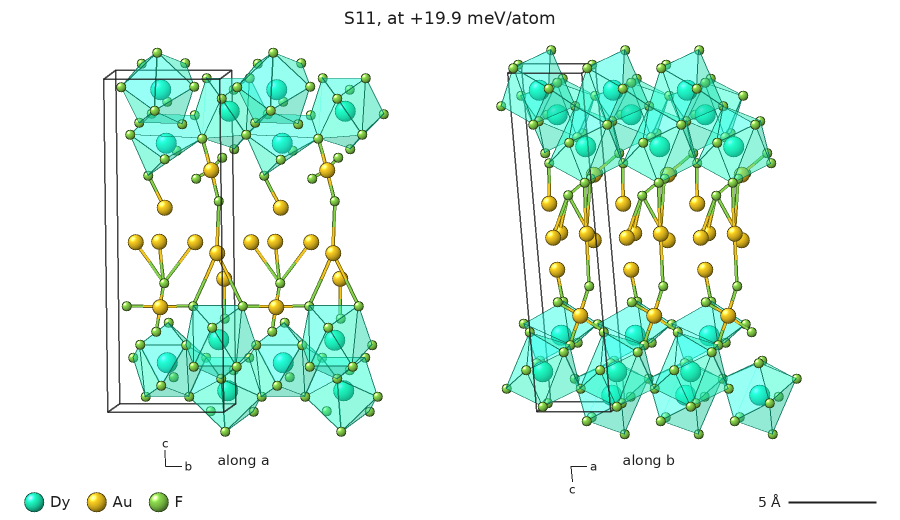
S11, at +19.9 meV/atom, seen along a (left) and along b (right), with its conventional cell outlined. Polyhedra are drawn round Dy.

S12, with 40 atoms in the cell that was calculated:
P21/m; a 4.257, b 6.716, c 19.080, α 90.0, β 91.3, γ 90.0
Dy 2e 0.036 0.250 0.283
Dy 2e 0.420 0.250 0.456
Dy 2e 0.793 0.250 0.631
Au 2e 0.970 0.250 0.817
Au 2e 0.486 0.750 0.890
Au 2e 0.001 0.250 0.020
Au 2b 0.500 0.000 0.000
F 4f 0.615 0.933 0.645
F 4f 0.892 0.945 0.305
F 4f 0.749 0.436 0.527
F 2e 0.725 0.750 0.424
F 2e 0.625 0.250 0.750
F 2e 0.323 0.250 0.881
F 2e 0.531 0.250 0.232
F 4f 0.038 0.461 0.179
F 2e 0.092 0.750 0.594
Dy has 9 F at 2.18–2.44 Å; Au has 1 to 4 F at 1.90–3.35 Å (uncounted ones from 2.75).
Volume 13.63 Å³/atom. Energy +20.5 meV/atom.
By those neighbours, the Dy polyhedra share corners, edges and faces with one another and form sheets; the Au polyhedra share corners with one another and form isolated groups and sheets. All the bonds between cations and anions together form a three-dimensional network.

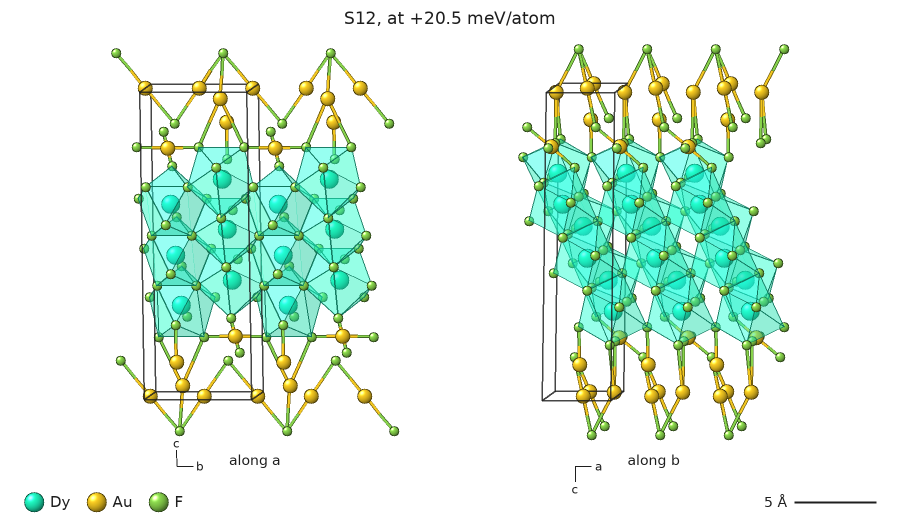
S12, at +20.5 meV/atom, seen along a (left) and along b (right), with its conventional cell outlined. Polyhedra are drawn round Dy.

S13, with 40 atoms in the cell that was calculated:
P1; a 4.420, b 6.814, c 18.304, α 87.1, β 84.7, γ 89.5
Dy 0.303 0.047 0.792
Dy 0.632 0.484 0.221
Dy 0.632 0.023 0.968
Dy 0.101 0.512 0.049
Dy 0.202 0.996 0.148
Dy 0.795 0.536 0.872
Au 0.501 0.107 0.377
Au 0.351 0.565 0.685
Au 0.026 0.766 0.346
Au 0.442 0.118 0.534
Au 0.950 0.348 0.527
Au 0.494 0.772 0.452
Au 0.909 0.026 0.616
Au 0.977 0.001 0.461
F 0.986 0.689 0.148
F 0.596 0.851 0.865
F 0.116 0.343 0.811
F 0.063 0.554 0.423
F 0.291 0.198 0.039
F 0.297 0.827 0.039
F 0.818 0.709 0.977
F 0.815 0.335 0.977
F 0.307 0.527 0.930
F 0.742 0.009 0.089
F 0.118 0.744 0.810
F 0.473 0.790 0.215
F 0.970 0.970 0.267
F 0.463 0.186 0.214
F 0.376 0.851 0.683
F 0.353 0.280 0.682
F 0.535 0.539 0.530
F 0.598 0.221 0.864
F 0.095 0.513 0.266
F 0.664 0.543 0.752
F 0.547 0.502 0.100
F 0.117 0.030 0.914
F 0.030 0.597 0.622
F 0.990 0.309 0.151
F 0.576 0.401 0.338
F 0.826 0.045 0.740
Dy has 8 or 9 F at 2.17–2.59 Å; Au has 0 to 4 F at 1.91–3.19 Å (uncounted ones from 2.54).
Volume 13.71 Å³/atom. Energy +20.8 meV/atom.
By those neighbours, the Dy polyhedra share corners, edges and faces with one another and form sheets; the Au polyhedra share corners with one another and form isolated groups and sheets. All the bonds between cations and anions together form isolated groups and a three-dimensional network.

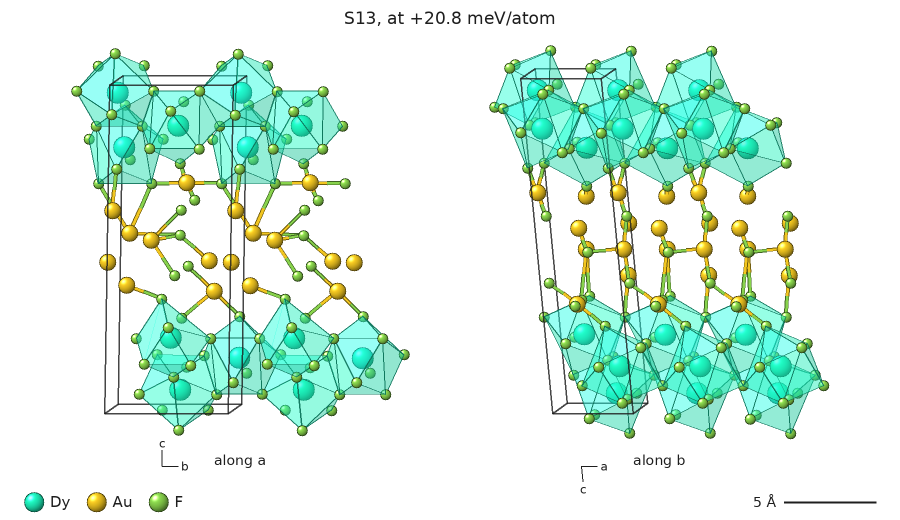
S13, at +20.8 meV/atom, seen along a (left) and along b (right), with its conventional cell outlined. Polyhedra are drawn round Dy.

S14, with 40 atoms in the cell that was calculated:
P1; a 4.341, b 6.695, c 19.580, α 86.7, β 89.7, γ 89.8
Dy 0.908 0.060 0.793
Dy 0.411 0.496 0.203
Dy 0.526 0.031 0.960
Dy 0.024 0.519 0.038
Dy 0.865 0.005 0.130
Dy 0.385 0.547 0.871
Au 0.959 0.153 0.314
Au 0.903 0.577 0.695
Au 0.419 0.624 0.414
Au 0.916 0.101 0.538
Au 0.417 0.352 0.519
Au 0.417 0.860 0.518
Au 0.411 0.088 0.626
Au 0.915 0.613 0.500
F 0.076 0.317 0.134
F 0.583 0.233 0.863
F 0.083 0.755 0.812
F 0.588 0.793 0.196
F 0.838 0.834 0.030
F 0.832 0.207 0.029
F 0.337 0.342 0.971
F 0.340 0.717 0.971
F 0.865 0.538 0.926
F 0.363 0.009 0.076
F 0.083 0.358 0.812
F 0.570 0.192 0.194
F 0.864 0.294 0.393
F 0.073 0.999 0.237
F 0.894 0.287 0.692
F 0.894 0.867 0.692
F 0.426 0.523 0.312
F 0.582 0.863 0.863
F 0.942 0.405 0.256
F 0.248 0.587 0.635
F 0.542 0.514 0.087
F 0.045 0.039 0.911
F 0.560 0.566 0.759
F 0.072 0.686 0.140
F 0.974 0.913 0.370
F 0.410 0.068 0.743
Dy has 7 or 9 F at 2.13–2.50 Å (uncounted ones from 2.59); Au has 1 to 4 F at 1.89–3.60 Å (uncounted ones from 2.75).
Volume 14.20 Å³/atom. Energy +21.0 meV/atom.
By those neighbours, the Dy polyhedra share corners, edges and faces with one another and form sheets; the Au polyhedra share corners and edges with one another and form isolated groups and sheets. All the bonds between cations and anions together form a three-dimensional network.

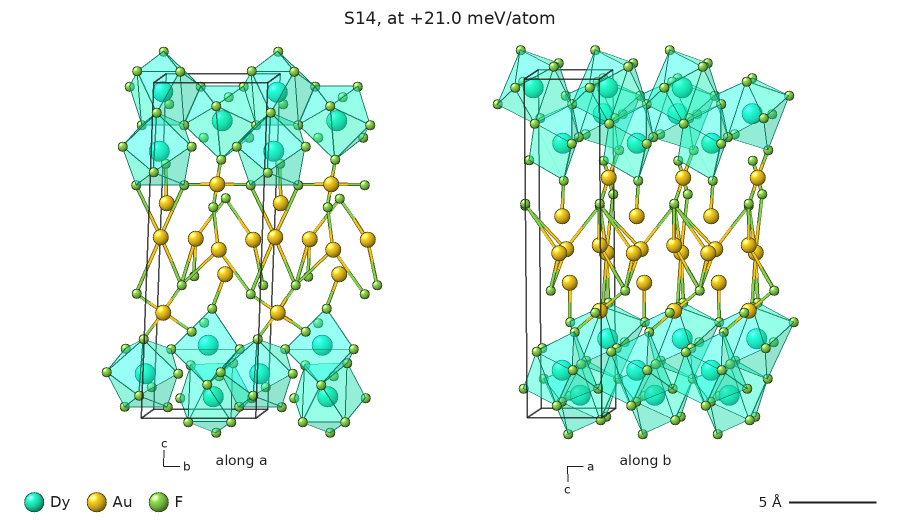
S14, at +21.0 meV/atom, seen along a (left) and along b (right), with its conventional cell outlined. Polyhedra are drawn round Dy.

S15, with 40 atoms in the cell that was calculated:
Pm; a 4.287, b 6.748, c 18.823, α 90.0, β 96.4, γ 90.0
Dy 1b 0.781 0.500 0.782
Dy 1a 0.757 0.000 0.219
Dy 1b 0.487 0.500 0.957
Dy 1a 0.034 0.000 0.042
Dy 1b 0.920 0.500 0.134
Dy 1a 0.295 0.000 0.864
Au 1b 0.806 0.500 0.319
Au 1a 0.722 0.000 0.679
Au 1a 0.254 0.000 0.389
Au 1b 0.797 0.500 0.491
Au 2c 0.297 0.761 0.506
Au 1b 0.175 0.500 0.607
Au 1a 0.779 0.000 0.478
F 2c 0.077 0.820 0.143
F 2c 0.487 0.684 0.854
F 2c 0.962 0.198 0.800
F 2c 0.617 0.306 0.193
F 2c 0.835 0.313 0.027
F 2c 0.305 0.813 0.967
F 1a 0.809 0.000 0.920
F 1b 0.376 0.500 0.073
F 1b 0.138 0.500 0.248
F 1b 0.475 0.500 0.392
F 2c 0.710 0.712 0.675
F 1a 0.282 0.000 0.267
F 2c 0.824 0.811 0.324
F 1a 0.040 0.000 0.617
F 1a 0.558 0.000 0.089
F 1b 0.979 0.500 0.904
F 1a 0.408 0.000 0.745
F 1b 0.258 0.500 0.728
Dy has 9 F at 2.19–2.49 Å; Au has 1 to 4 F at 1.90–3.49 Å (uncounted ones from 2.73); Au–Au contacts of 2.58 Å.
Volume 13.53 Å³/atom. Energy +21.1 meV/atom.
By those neighbours, the Dy polyhedra share corners, edges and faces with one another and form sheets; the Au polyhedra share corners and edges with one another and form isolated groups and sheets. All the bonds between cations and anions together form a three-dimensional network.

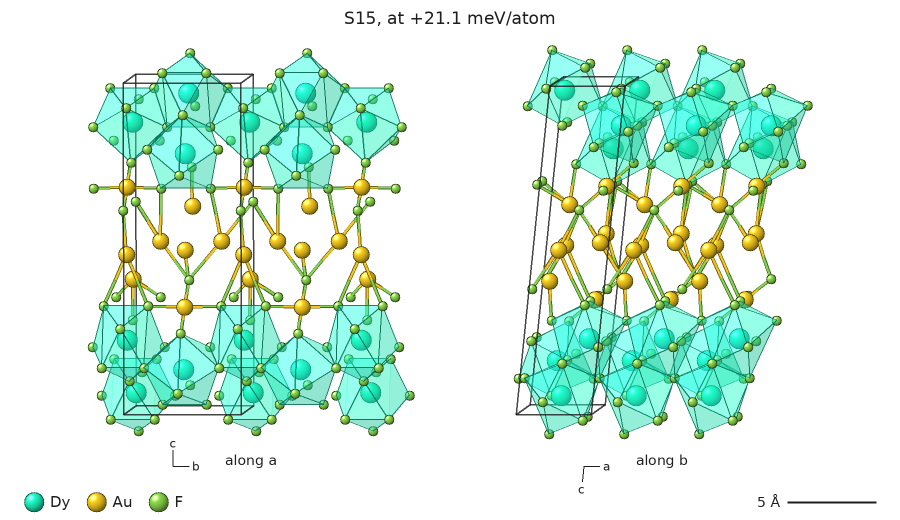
S15, at +21.1 meV/atom, seen along a (left) and along b (right), with its conventional cell outlined. Polyhedra are drawn round Dy.

S16, with 40 atoms in the cell that was calculated:
Pm; a 4.271, b 6.718, c 19.046, α 90.0, β 94.7, γ 90.0
Dy 1b 0.154 0.500 0.791
Dy 1a 0.902 0.000 0.220
Dy 1b 0.629 0.500 0.962
Dy 1a 0.480 0.000 0.047
Dy 1b 0.340 0.500 0.137
Dy 1a 0.761 0.000 0.872
Au 1b 0.929 0.500 0.321
Au 1a 0.992 0.000 0.686
Au 1a 0.467 0.000 0.393
Au 1b 0.016 0.500 0.524
Au 2c 0.511 0.249 0.504
Au 1b 0.547 0.500 0.614
Au 1a 0.001 0.000 0.483
F 2c 0.551 0.185 0.148
F 2c 0.788 0.184 0.977
F 2c 0.069 0.809 0.814
F 2c 0.068 0.698 0.201
F 1b 0.826 0.500 0.082
F 2c 0.320 0.317 0.033
F 1b 0.107 0.500 0.912
F 1a 0.284 0.000 0.930
F 1b 0.562 0.500 0.255
F 1b 0.297 0.500 0.384
F 2c 0.017 0.289 0.684
F 1a 0.421 0.000 0.272
F 2c 0.573 0.319 0.860
F 2c 0.921 0.211 0.324
F 1a 0.316 0.000 0.624
F 1a 0.007 0.000 0.098
F 1a 0.638 0.000 0.746
F 1b 0.583 0.500 0.735
Dy has 9 F at 2.16–2.58 Å; Au has 1 to 4 F at 1.90–3.36 Å (uncounted ones from 2.74).
Volume 13.62 Å³/atom. Energy +21.3 meV/atom.
By those neighbours, the Dy polyhedra share corners, edges and faces with one another and form sheets; the Au polyhedra share corners and edges with one another and form isolated groups and chains. All the bonds between cations and anions together form a three-dimensional network.

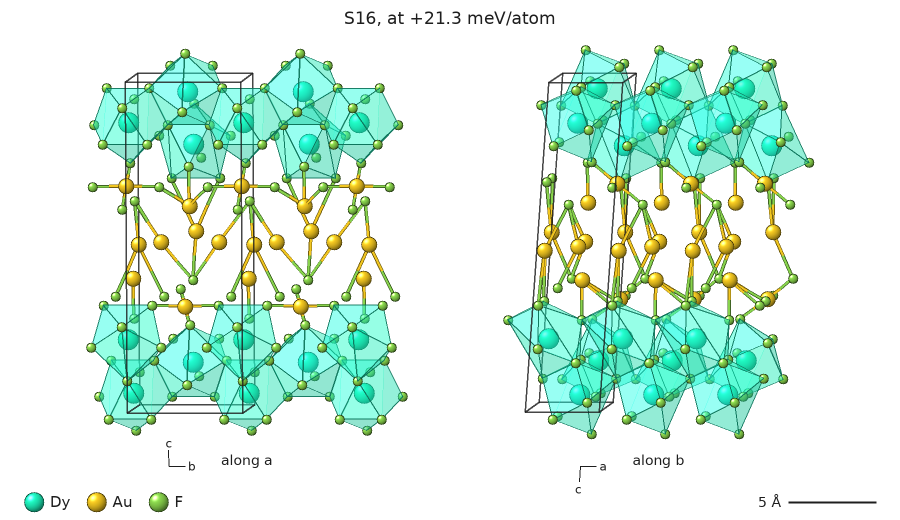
S16, at +21.3 meV/atom, seen along a (left) and along b (right), with its conventional cell outlined. Polyhedra are drawn round Dy.

S17, with 40 atoms in the cell that was calculated:
P1; a 4.287, b 6.760, c 19.109, α 90.3, β 95.6, γ 90.3
Dy 0.002 0.006 0.789
Dy 0.706 0.492 0.217
Dy 0.453 0.008 0.961
Dy 0.992 0.512 0.043
Dy 0.171 0.012 0.134
Dy 0.560 0.507 0.870
Au 0.702 0.963 0.305
Au 0.968 0.504 0.689
Au 0.323 0.505 0.398
Au 0.879 0.998 0.527
Au 0.371 0.750 0.509
Au 0.370 0.244 0.504
Au 0.422 0.006 0.616
Au 0.866 0.497 0.486
F 0.977 0.320 0.139
F 0.360 0.823 0.862
F 0.840 0.307 0.810
F 0.216 0.483 0.257
F 0.176 0.195 0.032
F 0.164 0.825 0.033
F 0.641 0.695 0.974
F 0.647 0.321 0.974
F 0.099 0.509 0.928
F 0.658 0.999 0.083
F 0.839 0.705 0.810
F 0.990 0.702 0.148
F 0.032 0.042 0.248
F 0.379 0.880 0.360
F 0.974 0.791 0.686
F 0.977 0.216 0.686
F 0.496 0.521 0.096
F 0.360 0.192 0.862
F 0.521 0.815 0.220
F 0.596 0.500 0.627
F 0.752 0.550 0.328
F 0.917 0.007 0.912
F 0.340 0.506 0.755
F 0.512 0.197 0.197
F 0.869 0.121 0.382
F 0.480 0.006 0.739
Dy has 8 or 9 F at 2.15–2.52 Å; Au has 1 to 4 F at 1.89–3.41 Å (uncounted ones from 2.67).
Volume 13.78 Å³/atom. Energy +21.6 meV/atom.
By those neighbours, the Dy polyhedra share corners, edges and faces with one another and form sheets; the Au polyhedra share corners and edges with one another and form isolated groups and sheets. All the bonds between cations and anions together form a three-dimensional network.

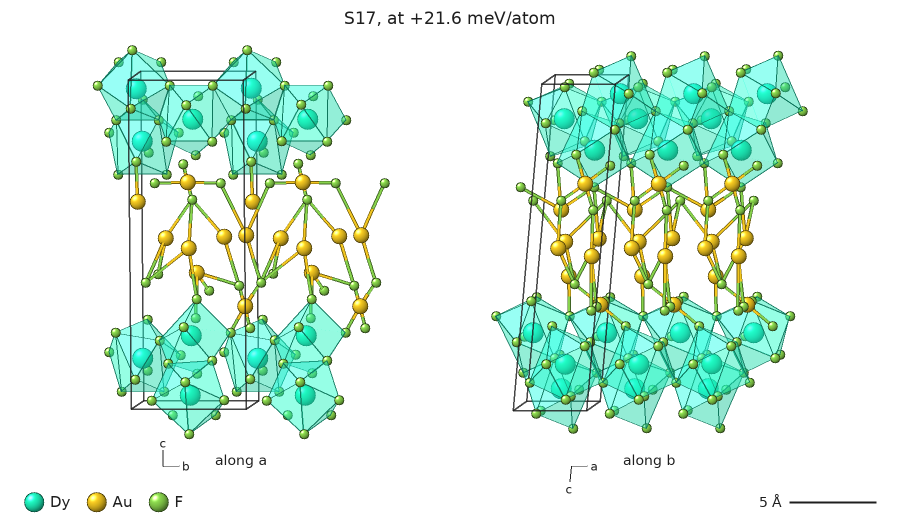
S17, at +21.6 meV/atom, seen along a (left) and along b (right), with its conventional cell outlined. Polyhedra are drawn round Dy.

S18, with 40 atoms in the cell that was calculated:
P1; a 4.282, b 6.701, c 19.233, α 85.5, β 86.7, γ 90.0
Dy 0.115 0.122 0.791
Dy 0.507 0.526 0.216
Dy 0.446 0.083 0.963
Dy 0.926 0.565 0.045
Dy 0.051 0.044 0.135
Dy 0.622 0.603 0.872
Au 0.485 0.006 0.316
Au 0.156 0.645 0.690
Au 0.977 0.517 0.386
Au 0.449 0.872 0.499
Au 0.943 0.623 0.512
Au 0.946 0.150 0.501
Au 0.435 0.151 0.591
Au 0.452 0.406 0.474
F 0.852 0.726 0.146
F 0.421 0.917 0.865
F 0.944 0.424 0.808
F 0.338 0.227 0.198
F 0.115 0.254 0.034
F 0.115 0.880 0.034
F 0.630 0.767 0.975
F 0.630 0.394 0.975
F 0.116 0.590 0.929
F 0.577 0.056 0.081
F 0.942 0.812 0.809
F 0.337 0.832 0.198
F 0.118 0.992 0.378
F 0.847 0.020 0.252
F 0.166 0.936 0.687
F 0.167 0.356 0.683
F 0.993 0.513 0.270
F 0.423 0.293 0.865
F 0.496 0.715 0.320
F 0.826 0.667 0.626
F 0.399 0.553 0.096
F 0.944 0.095 0.913
F 0.484 0.626 0.754
F 0.853 0.358 0.146
F 0.495 0.294 0.320
F 0.622 0.132 0.747
Dy has 9 F at 2.19–2.50 Å; Au has 0 to 4 F at 1.91–3.22 Å (uncounted ones from 2.72); Au–Au contacts of 2.56 Å.
Volume 13.73 Å³/atom. Energy +21.7 meV/atom.
By those neighbours, the Dy polyhedra share corners, edges and faces with one another and form sheets; the Au polyhedra share corners with one another and form isolated groups and chains. All the bonds between cations and anions together form isolated groups and a three-dimensional network.

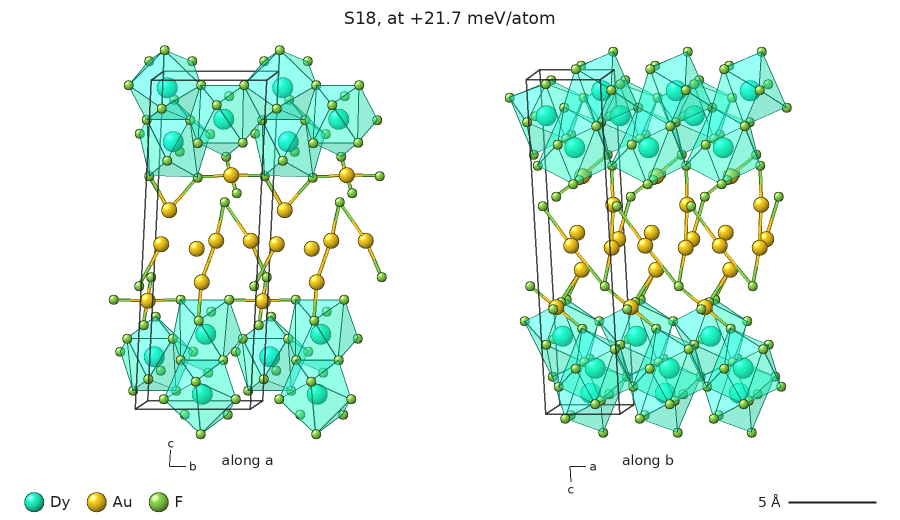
S18, at +21.7 meV/atom, seen along a (left) and along b (right), with its conventional cell outlined. Polyhedra are drawn round Dy.

S19, with 40 atoms in the cell that was calculated:
P21; a 6.742, b 4.295, c 19.058, α 90.0, β 91.8, γ 90.0
Dy 2a 0.768 0.483 0.713
Dy 2a 0.754 0.862 0.541
Dy 2a 0.739 0.511 0.368
Au 2a 0.724 0.995 0.185
Au 2a 0.382 0.696 0.998
Au 2a 0.991 0.191 0.957
Au 2a 0.742 0.699 0.928
F 2a 0.426 0.307 0.361
F 2a 0.073 0.314 0.696
F 2a 0.934 0.549 0.471
F 2a 0.561 0.549 0.471
F 2a 0.256 0.521 0.576
F 2a 0.462 0.314 0.695
F 2a 0.724 0.655 0.119
F 2a 0.726 0.337 0.249
F 2a 0.565 0.500 0.819
F 2a 0.989 0.509 0.821
F 2a 0.228 0.479 0.244
F 2a 0.951 0.807 0.640
F 2a 0.242 0.843 0.408
Dy has 9 F at 2.21–2.49 Å; Au has 2 to 4 F at 1.91–3.29 Å (uncounted ones from 2.72).
Volume 13.79 Å³/atom. Energy +22.7 meV/atom.
By those neighbours, the Dy polyhedra share corners, edges and faces with one another and form sheets; the Au polyhedra share corners and edges with one another and form sheets. All the bonds between cations and anions together form a three-dimensional network.

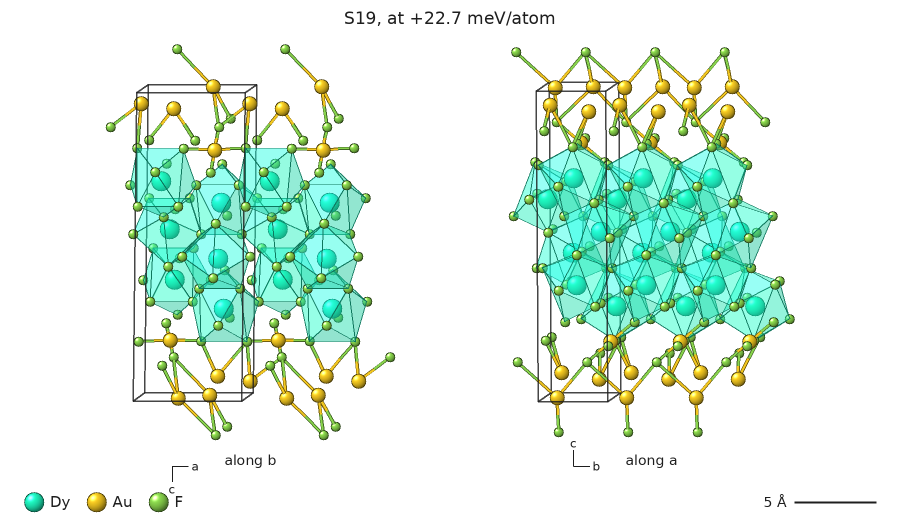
S19, at +22.7 meV/atom, seen along b (left) and along a (right), with its conventional cell outlined. Polyhedra are drawn round Dy.

S20, with 40 atoms in the cell that was calculated:
P1; a 4.291, b 6.704, c 19.885, α 94.6, β 93.3, γ 90.3
Dy 0.058 0.895 0.800
Dy 0.666 0.491 0.207
Dy 0.479 0.934 0.965
Dy 0.999 0.452 0.043
Dy 0.179 0.976 0.134
Dy 0.602 0.413 0.877
Au 0.092 0.874 0.324
Au 0.039 0.371 0.701
Au 0.445 0.306 0.425
Au 0.981 0.835 0.547
Au 0.475 0.588 0.524
Au 0.475 0.073 0.527
Au 0.508 0.854 0.634
Au 0.971 0.328 0.510
F 0.963 0.663 0.138
F 0.404 0.726 0.867
F 0.889 0.201 0.816
F 0.492 0.186 0.196
F 0.182 0.136 0.032
F 0.183 0.763 0.033
F 0.667 0.623 0.975
F 0.667 0.249 0.975
F 0.129 0.426 0.930
F 0.667 0.962 0.078
F 0.889 0.596 0.816
F 0.474 0.786 0.194
F 0.199 0.765 0.407
F 0.982 0.993 0.241
F 0.047 0.660 0.698
F 0.048 0.081 0.698
F 0.176 0.491 0.252
F 0.403 0.095 0.868
F 0.742 0.687 0.312
F 0.679 0.356 0.640
F 0.493 0.461 0.091
F 0.950 0.921 0.915
F 0.400 0.387 0.764
F 0.972 0.288 0.138
F 0.431 0.067 0.339
F 0.542 0.882 0.749
Dy has 8 or 9 F at 2.16–2.46 Å; Au has 1 to 4 F at 1.90–3.31 Å (uncounted ones from 2.74).
Volume 14.23 Å³/atom. Energy +23.4 meV/atom.
By those neighbours, the Dy polyhedra share corners, edges and faces with one another and form sheets; the Au polyhedra share corners with one another and form isolated groups and sheets. All the bonds between cations and anions together form a three-dimensional network.

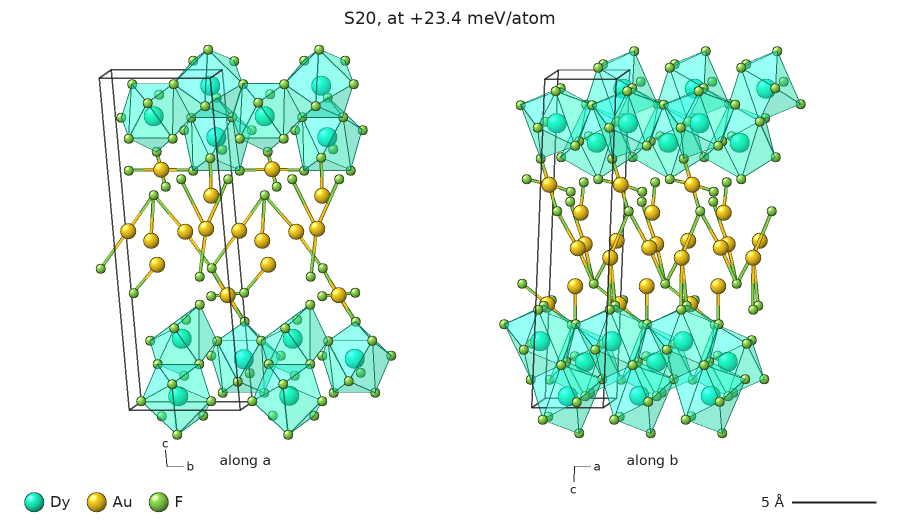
S20, at +23.4 meV/atom, seen along a (left) and along b (right), with its conventional cell outlined. Polyhedra are drawn round Dy.

S21, with 40 atoms in the cell that was calculated:
P1; a 4.317, b 6.707, c 18.883, α 81.4, β 84.4, γ 90.0
Dy 0.840 0.155 0.718
Dy 0.527 0.840 0.282
Dy 0.540 0.229 0.543
Dy 0.077 0.765 0.458
Dy 0.969 0.304 0.366
Dy 0.353 0.690 0.635
Au 0.571 0.380 0.182
Au 0.796 0.614 0.819
Au 0.077 0.892 0.106
Au 0.609 0.500 0.998
Au 0.110 0.257 0.013
Au 0.118 0.743 0.986
Au 0.253 0.107 0.895
Au 0.624 0.995 0.005
F 0.171 0.993 0.355
F 0.546 0.001 0.646
F 0.024 0.465 0.698
F 0.696 0.530 0.302
F 0.884 0.447 0.470
F 0.884 0.073 0.470
F 0.358 0.922 0.531
F 0.358 0.547 0.531
F 0.863 0.715 0.578
F 0.430 0.280 0.423
F 0.024 0.862 0.699
F 0.695 0.133 0.302
F 0.960 0.405 0.122
F 0.195 0.353 0.247
F 0.778 0.902 0.824
F 0.785 0.321 0.824
F 0.051 0.863 0.228
F 0.546 0.371 0.645
F 0.560 0.092 0.176
F 0.134 0.592 0.878
F 0.614 0.787 0.406
F 0.034 0.207 0.594
F 0.476 0.639 0.754
F 0.172 0.624 0.355
F 0.558 0.673 0.177
F 0.317 0.132 0.773
Dy has 9 F at 2.19–2.46 Å; Au has 0 to 4 F at 1.92–3.46 Å (uncounted ones from 2.70).
Volume 13.45 Å³/atom. Energy +23.8 meV/atom.

S22, with 40 atoms in the cell that was calculated:
P-1; a 4.281, b 6.709, c 18.908, α 95.0, β 90.4, γ 90.1
Dy 2i 0.763 0.197 0.783
Dy 2i 0.409 0.239 0.957
Dy 2i 0.767 0.282 0.133
Au 2i 0.246 0.326 0.317
Au 2i 0.746 0.851 0.392
Au 2i 0.255 0.379 0.501
Au 2i 0.752 0.126 0.513
F 2i 0.559 0.971 0.144
F 2i 0.937 0.899 0.802
F 2i 0.441 0.400 0.856
F 2i 0.062 0.496 0.197
F 2i 0.745 0.441 0.028
F 2i 0.745 0.073 0.028
F 2i 0.741 0.731 0.923
F 2i 0.411 0.687 0.749
F 2i 0.896 0.334 0.379
F 2i 0.739 0.963 0.678
F 2i 0.746 0.384 0.679
F 2i 0.739 0.819 0.269
F 2i 0.083 0.773 0.094
Dy has 9 F at 2.19–2.43 Å; Au has 1 to 4 F at 1.91–3.45 Å (uncounted ones from 2.71).
Volume 13.52 Å³/atom. Energy +23.9 meV/atom.

S23, with 40 atoms in the cell that was calculated:
P1; a 4.267, b 6.744, c 19.509, α 88.3, β 89.3, γ 89.7
Dy 0.244 0.988 0.216
Dy 0.776 0.493 0.790
Dy 0.584 0.969 0.042
Dy 0.405 0.478 0.957
Dy 0.240 0.986 0.871
Dy 0.746 0.464 0.126
Au 0.771 0.001 0.693
Au 0.911 0.568 0.293
Au 0.286 0.503 0.622
Au 0.295 0.272 0.513
Au 0.791 0.015 0.498
Au 0.295 0.761 0.514
Au 0.298 0.021 0.411
Au 0.794 0.515 0.533
F 0.447 0.302 0.861
F 0.737 0.290 0.027
F 0.055 0.659 0.202
F 0.948 0.793 0.810
F 0.739 0.656 0.027
F 0.742 0.981 0.926
F 0.253 0.161 0.973
F 0.544 0.771 0.141
F 0.245 0.475 0.075
F 0.253 0.794 0.973
F 0.061 0.281 0.188
F 0.948 0.190 0.810
F 0.425 0.996 0.757
F 0.120 0.005 0.631
F 0.779 0.481 0.382
F 0.236 0.145 0.312
F 0.278 0.497 0.740
F 0.553 0.153 0.138
F 0.763 0.289 0.690
F 0.243 0.732 0.326
F 0.918 0.483 0.909
F 0.075 0.965 0.092
F 0.576 0.441 0.245
F 0.447 0.672 0.861
F 0.762 0.713 0.689
F 0.739 0.952 0.251
Dy has 8 or 9 F at 2.17–2.54 Å; Au has 1 to 4 F at 1.89–3.53 Å (uncounted ones from 2.60).
Volume 14.03 Å³/atom. Energy +23.9 meV/atom.

S24, with 40 atoms in the cell that was calculated:
P1; a 4.278, b 6.732, c 19.758, α 86.7, β 88.6, γ 89.8
Dy 0.223 0.948 0.209
Dy 0.799 0.466 0.788
Dy 0.616 0.977 0.043
Dy 0.125 0.494 0.961
Dy 0.275 0.005 0.878
Dy 0.756 0.462 0.129
Au 0.078 0.911 0.683
Au 0.221 0.432 0.305
Au 0.670 0.386 0.586
Au 0.183 0.907 0.463
Au 0.681 0.151 0.482
Au 0.680 0.655 0.482
Au 0.696 0.921 0.376
Au 0.184 0.400 0.501
F 0.105 0.316 0.868
F 0.558 0.145 0.139
F 0.053 0.649 0.189
F 0.302 0.512 0.759
F 0.306 0.800 0.973
F 0.311 0.175 0.974
F 0.804 0.292 0.029
F 0.801 0.665 0.030
F 0.273 0.472 0.074
F 0.822 0.355 0.688
F 0.054 0.253 0.189
F 0.785 0.984 0.930
F 0.742 0.774 0.735
F 0.408 0.046 0.634
F 0.229 0.143 0.308
F 0.231 0.720 0.308
F 0.637 0.165 0.819
F 0.558 0.775 0.139
F 0.166 0.039 0.766
F 0.870 0.423 0.366
F 0.621 0.504 0.909
F 0.097 0.968 0.090
F 0.572 0.442 0.242
F 0.087 0.704 0.860
F 0.989 0.777 0.604
F 0.717 0.940 0.257
Dy has 8 or 9 F at 2.15–2.55 Å; Au has 1 to 4 F at 1.89–3.60 Å (uncounted ones from 2.67).
Volume 14.20 Å³/atom. Energy +23.9 meV/atom.

S25, with 40 atoms in the cell that was calculated:
P1; a 4.260, b 6.748, c 19.592, α 88.3, β 85.5, γ 89.7
Dy 0.902 0.949 0.782
Dy 0.552 0.446 0.208
Dy 0.492 0.968 0.955
Dy 0.969 0.459 0.039
Dy 0.767 0.953 0.125
Dy 0.380 0.474 0.871
Au 0.524 0.939 0.306
Au 0.255 0.370 0.704
Au 0.989 0.436 0.377
Au 0.446 0.924 0.500
Au 0.948 0.178 0.484
Au 0.947 0.667 0.486
Au 0.913 0.918 0.588
Au 0.455 0.424 0.466
F 0.926 0.271 0.138
F 0.576 0.165 0.857
F 0.075 0.656 0.810
F 0.422 0.755 0.186
F 0.780 0.773 0.025
F 0.781 0.148 0.025
F 0.305 0.279 0.968
F 0.303 0.651 0.969
F 0.850 0.463 0.922
F 0.282 0.958 0.070
F 0.085 0.279 0.796
F 0.423 0.142 0.186
F 0.891 0.942 0.241
F 0.155 0.935 0.368
F 0.932 0.205 0.672
F 0.941 0.793 0.687
F 0.036 0.442 0.258
F 0.566 0.785 0.860
F 0.532 0.226 0.309
F 0.413 0.456 0.615
F 0.452 0.456 0.087
F 0.022 0.972 0.906
F 0.578 0.497 0.752
F 0.926 0.632 0.138
F 0.529 0.650 0.309
F 0.418 0.985 0.747
Dy has 8 or 9 F at 2.17–2.52 Å; Au has 1 to 4 F at 1.89–3.55 Å (uncounted ones from 2.59).
Volume 14.03 Å³/atom. Energy +25.0 meV/atom.

S26, with 40 atoms in the cell that was calculated:
P1; a 4.272, b 6.709, c 18.990, α 85.1, β 86.3, γ 89.9
Dy 0.023 0.871 0.221
Dy 0.371 0.474 0.787
Dy 0.447 0.912 0.047
Dy 0.965 0.433 0.962
Dy 0.163 0.955 0.872
Dy 0.570 0.390 0.138
Au 0.397 0.998 0.686
Au 0.998 0.348 0.321
Au 0.916 0.525 0.612
Au 0.443 0.052 0.502
Au 0.951 0.294 0.505
Au 0.949 0.799 0.491
Au 0.477 0.821 0.396
Au 0.445 0.547 0.516
F 0.003 0.277 0.859
F 0.371 0.072 0.148
F 0.856 0.572 0.202
F 0.502 0.777 0.809
F 0.156 0.742 0.975
F 0.156 0.117 0.975
F 0.637 0.228 0.035
F 0.637 0.603 0.035
F 0.098 0.404 0.082
F 0.651 0.941 0.929
F 0.856 0.178 0.201
F 0.504 0.162 0.809
F 0.032 0.986 0.752
F 0.769 0.005 0.624
F 0.004 0.057 0.326
F 0.012 0.636 0.326
F 0.884 0.492 0.735
F 0.371 0.703 0.148
F 0.394 0.288 0.682
F 0.627 0.340 0.383
F 0.479 0.445 0.912
F 0.919 0.900 0.098
F 0.364 0.359 0.256
F 0.002 0.639 0.859
F 0.384 0.709 0.682
F 0.507 0.854 0.273
Dy has 9 F at 2.18–2.44 Å; Au has 1 to 4 F at 1.91–3.45 Å (uncounted ones from 2.72).
Volume 13.53 Å³/atom. Energy +25.2 meV/atom.

The lowest state's formation energy from the elements is -2.843 eV per atom. It lies at +45.3 meV/atom against the lowest mixture of the competing phases that were tried.
